# Thermoelectric transport: KH2Pb2AuO4, polymorph F3

The bands are VASP's, in r²SCAN, with a Hubbard U where the polymorph has one.

The nominal charges in KH2Pb2AuO4 are K +1, H +1, Pb +2, Au +1 and O -2.

## Thermoelectric transport in KH2Pb2AuO4 (F3)

The values are those of state F3-1, which stands for the polymorph. The bands, and any rates of scattering, are those of the calculation of the carriers.

### From the bands alone

The Seebeck coefficient S is the mean entropy that a carrier takes with it, over its charge. It depends on how the time between collisions changes with energy, and not on its size, so with few carriers, all of one kind, the bands nearly settle it. Rigid bands are filled to each doping. Two simple models show how much it hangs on the scattering: one time for all carriers, and a rate in proportion to the density of states, as sound waves give. σ/τ is the conductivity for each second of that one time. A mean S is tr(σS)/tr σ, in which each direction counts by its conductivity, so off-diagonal terms can put it outside the three entries shown. The second model's rate can turn the sign of S, which is that model's doing and no prediction. Where heat excites about as many carriers as the doping gives, electrons and holes cancel in S, which then hangs on the gap and on the ratio of their times.

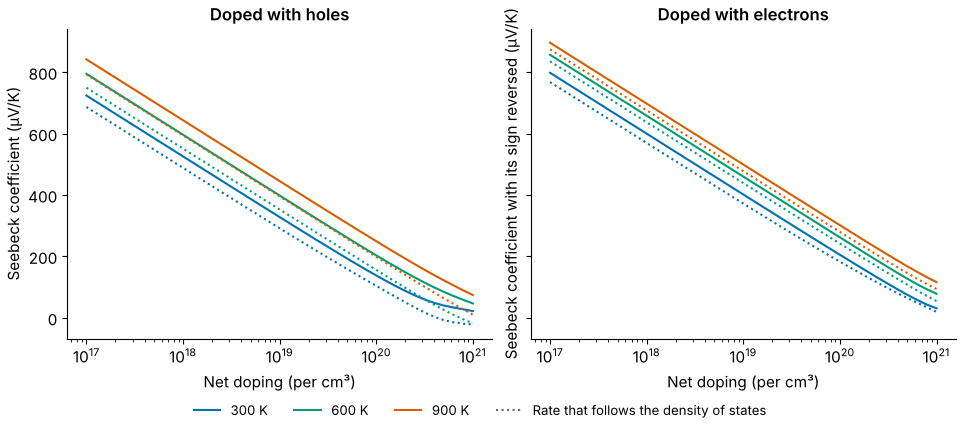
The Seebeck coefficient of KH2Pb2AuO4 (F3) from its bands alone, for grains side by side. Solid lines give every carrier the same time between collisions, and dotted ones a rate of scattering in proportion to the density of states.

With holes, BoltzTraP2's sums give the following, with S in μV/K:

| T (K) | Net doping per cm³ | Fermi level into the band (eV) | S xx | S yy | S zz | Mean S | Mean S in the second model | σ/τ (S/(m s)) |
| --- | --- | --- | --- | --- | --- | --- | --- | --- |
| 300 | 10¹⁷ | −0.156 | +716 | +730 | +727 | +724 | +687 | 2.28×10¹⁵ |
| 300 | 3×10¹⁷ | −0.128 | +621 | +635 | +633 | +630 | +592 | 6.84×10¹⁵ |
| 300 | 10¹⁸ | −0.097 | +518 | +531 | +529 | +526 | +488 | 2.28×10¹⁶ |
| 300 | 3×10¹⁸ | −0.068 | +423 | +437 | +434 | +431 | +394 | 6.84×10¹⁶ |
| 300 | 10¹⁹ | −0.035 | +320 | +333 | +331 | +328 | +292 | 2.28×10¹⁷ |
| 300 | 3×10¹⁹ | −0.002 | +228 | +240 | +238 | +235 | +200 | 6.87×10¹⁷ |
| 300 | 10²⁰ | +0.046 | +133 | +144 | +138 | +138 | +104 | 2.28×10¹⁸ |
| 300 | 3×10²⁰ | +0.116 | +64 | +82 | +50 | +62 | +21 | 5.93×10¹⁸ |
| 300 | 10²¹ | +0.231 | +1 | +48 | +8 | +22 | −22 | 1.08×10¹⁹ |
| 600 | 10¹⁷ | −0.367 | +788 | +817 | +786 | +795 | +750 | 1.92×10¹⁵ |
| 600 | 3×10¹⁷ | −0.310 | +693 | +722 | +692 | +700 | +655 | 5.76×10¹⁵ |
| 600 | 10¹⁸ | −0.248 | +589 | +618 | +588 | +597 | +551 | 1.92×10¹⁶ |
| 600 | 3×10¹⁸ | −0.190 | +495 | +524 | +493 | +502 | +457 | 5.75×10¹⁶ |
| 600 | 10¹⁹ | −0.127 | +391 | +420 | +390 | +398 | +353 | 1.91×10¹⁷ |
| 600 | 3×10¹⁹ | −0.067 | +297 | +327 | +295 | +304 | +259 | 5.66×10¹⁷ |
| 600 | 10²⁰ | +0.005 | +197 | +229 | +192 | +203 | +156 | 1.80×10¹⁸ |
| 600 | 3×10²⁰ | +0.087 | +110 | +149 | +101 | +118 | +65 | 4.64×10¹⁸ |
| 600 | 10²¹ | +0.207 | +24 | +79 | +27 | +47 | −18 | 9.39×10¹⁸ |
| 900 | 10¹⁷ | −0.608 | +831 | +871 | +828 | +842 | +793 | 1.38×10¹⁵ |
| 900 | 3×10¹⁷ | −0.523 | +736 | +776 | +734 | +747 | +698 | 4.15×10¹⁵ |
| 900 | 10¹⁸ | −0.429 | +632 | +673 | +630 | +644 | +594 | 1.38×10¹⁶ |
| 900 | 3×10¹⁸ | −0.344 | +538 | +578 | +535 | +549 | +500 | 4.14×10¹⁶ |
| 900 | 10¹⁹ | −0.250 | +434 | +475 | +432 | +445 | +396 | 1.37×10¹⁷ |
| 900 | 3×10¹⁹ | −0.163 | +340 | +381 | +337 | +351 | +301 | 4.06×10¹⁷ |
| 900 | 10²⁰ | −0.064 | +238 | +280 | +234 | +250 | +198 | 1.29×10¹⁸ |
| 900 | 3×10²⁰ | +0.037 | +146 | +192 | +143 | +161 | +106 | 3.40×10¹⁸ |
| 900 | 10²¹ | +0.170 | +52 | +105 | +56 | +74 | +10 | 7.56×10¹⁸ |

With four different tenths of the k-points left out of the fit, the mean S at 300 K and 10¹⁹ holes per cm³ is +328.0, +330.6, +323.7 and +325.0.

With electrons, BoltzTraP2's sums give the following, with S in μV/K:

| T (K) | Net doping per cm³ | Fermi level into the band (eV) | S xx | S yy | S zz | Mean S | Mean S in the second model | σ/τ (S/(m s)) |
| --- | --- | --- | --- | --- | --- | --- | --- | --- |
| 300 | 10¹⁷ | −0.183 | −795 | −806 | −800 | −798 | −768 | 3.19×10¹⁵ |
| 300 | 3×10¹⁷ | −0.154 | −701 | −711 | −705 | −704 | −673 | 9.58×10¹⁵ |
| 300 | 10¹⁸ | −0.123 | −597 | −608 | −601 | −600 | −570 | 3.19×10¹⁶ |
| 300 | 3×10¹⁸ | −0.094 | −503 | −513 | −507 | −505 | −475 | 9.57×10¹⁶ |
| 300 | 10¹⁹ | −0.063 | −400 | −410 | −403 | −402 | −372 | 3.18×10¹⁷ |
| 300 | 3×10¹⁹ | −0.033 | −308 | −316 | −308 | −308 | −280 | 9.47×10¹⁷ |
| 300 | 10²⁰ | +0.004 | −213 | −214 | −205 | −205 | −183 | 3.07×10¹⁸ |
| 300 | 3×10²⁰ | +0.049 | −138 | −126 | −107 | −115 | −100 | 8.50×10¹⁸ |
| 300 | 10²¹ | +0.141 | −73 | −39 | +1 | −31 | −19 | 1.98×10¹⁹ |
| 600 | 10¹⁷ | −0.415 | −897 | −869 | −840 | −857 | −836 | 2.54×10¹⁵ |
| 600 | 3×10¹⁷ | −0.358 | −803 | −774 | −746 | −762 | −741 | 7.61×10¹⁵ |
| 600 | 10¹⁸ | −0.296 | −699 | −670 | −642 | −659 | −637 | 2.54×10¹⁶ |
| 600 | 3×10¹⁸ | −0.239 | −604 | −576 | −547 | −564 | −543 | 7.61×10¹⁶ |
| 600 | 10¹⁹ | −0.176 | −501 | −472 | −443 | −460 | −439 | 2.53×10¹⁷ |
| 600 | 3×10¹⁹ | −0.118 | −407 | −377 | −348 | −366 | −345 | 7.54×10¹⁷ |
| 600 | 10²⁰ | −0.051 | −305 | −274 | −243 | −262 | −242 | 2.46×10¹⁸ |
| 600 | 3×10²⁰ | +0.019 | −215 | −181 | −145 | −169 | −149 | 6.88×10¹⁸ |
| 600 | 10²¹ | +0.130 | −121 | −88 | −38 | −78 | −54 | 1.78×10¹⁹ |
| 900 | 10¹⁷ | −0.665 | −935 | −909 | −867 | −896 | −874 | 2.09×10¹⁵ |
| 900 | 3×10¹⁷ | −0.579 | −841 | −814 | −772 | −802 | −780 | 6.27×10¹⁵ |
| 900 | 10¹⁸ | −0.486 | −737 | −710 | −669 | −698 | −676 | 2.09×10¹⁶ |
| 900 | 3×10¹⁸ | −0.401 | −642 | −616 | −574 | −603 | −581 | 6.27×10¹⁶ |
| 900 | 10¹⁹ | −0.307 | −539 | −512 | −470 | −499 | −478 | 2.09×10¹⁷ |
| 900 | 3×10¹⁹ | −0.220 | −444 | −417 | −375 | −405 | −383 | 6.23×10¹⁷ |
| 900 | 10²⁰ | −0.123 | −341 | −314 | −271 | −302 | −280 | 2.04×10¹⁸ |
| 900 | 3×10²⁰ | −0.026 | −246 | −221 | −174 | −209 | −187 | 5.79×10¹⁸ |
| 900 | 10²¹ | +0.109 | −141 | −127 | −70 | −116 | −94 | 1.62×10¹⁹ |

With four different tenths of the k-points left out of the fit, the mean S at 300 K and 10¹⁹ electrons per cm³ is −402.1, −401.5, −401.8 and −402.2.

### With calculated scattering

The power factor S²σ needs the time between collisions, which the calculation of the mobility gave state by state. The figure of merit is zT = S²σT/(κₑ + κₗ), where κₑ is the heat that the carriers conduct and κₗ the lattice's. The means are for grains side by side, which is the most that a polycrystal can conduct. In their Seebeck coefficient each direction counts by its conductivity, whereas AMSET's printout, shown with the mobility, has the plain mean. By convention here, the highest power factor is sought only where the Seebeck coefficient is at least 100 μV/K in size, and the highest zT at any doping. L = κₑ/σT is the Lorenz number, which tends to π²k²/3e² in a metal. The lattice's conductivity is the polymorph's mean from its phonons in the learned potential, with that calculation's limits, which grow when it is hot: 0.84 W/(m K) at 300 K, 0.72 W/(m K) at 600 K and 0.68 W/(m K) at 900 K. κₗ here is the first run's. The later one changes zT by about its error bar or less.

With holes at 300 K, the tensors that AMSET returned give:

| Holes per cm³ | σ (S/cm) | S (μV/K) | S²σ (μW/(cm K²)) | κₑ (W/(m K)) | L (10⁻⁸ V²/K²) | zT |
| --- | --- | --- | --- | --- | --- | --- |
| 3×10¹⁷ | 0.247 | +579 | 0.0830 | 9.98×10⁻⁵ | 1.34 | 0.0030 |
| 10¹⁸ | 0.807 | +477 | 0.184 | 3.28×10⁻⁴ | 1.35 | 0.0065 |
| 3×10¹⁸ | 2.33 | +385 | 0.346 | 9.63×10⁻⁴ | 1.38 | 0.012 |
| 10¹⁹ | 7.22 | +288 | 0.597 | 0.00310 | 1.43 | 0.021 |
| 3×10¹⁹ | 19.4 | +204 | 0.807 | 0.00878 | 1.51 | 0.028 |
| 10²⁰ | 55.3 | +121 | 0.807 | 0.0263 | 1.59 | 0.028 |
| 3×10²⁰ | 122 | +55 | 0.364 | 0.0640 | 1.75 | 0.012 |
| 10²¹ | 184 | +20 | 0.0712 | 0.107 | 1.94 | 0.0023 |

The power factor peaks, between those rows, at 0.864 μW/(cm K²), with 5.8×10¹⁹ holes per cm³ and S = +157 μV/K. The coarser mesh gives 0.874. The figure of merit peaks, between those rows, at 0.0302, with 5.5×10¹⁹ holes per cm³ and S = +161 μV/K. The coarser mesh gives 0.0306. The best row has zT = 8.07×10⁻⁵ W/(m K²) × 300 K / (0.00878 + 0.843) W/(m K) = 0.028.

With holes at 600 K, the tensors that AMSET returned give:

| Holes per cm³ | σ (S/cm) | S (μV/K) | S²σ (μW/(cm K²)) | κₑ (W/(m K)) | L (10⁻⁸ V²/K²) | zT |
| --- | --- | --- | --- | --- | --- | --- |
| 3×10¹⁷ | 0.0738 | +676 | 0.0337 | 5.23×10⁻⁵ | 1.18 | 0.0028 |
| 10¹⁸ | 0.244 | +573 | 0.0802 | 1.73×10⁻⁴ | 1.18 | 0.0067 |
| 3×10¹⁸ | 0.725 | +479 | 0.166 | 5.12×10⁻⁴ | 1.18 | 0.014 |
| 10¹⁹ | 2.36 | +377 | 0.335 | 0.00167 | 1.18 | 0.028 |
| 3×10¹⁹ | 6.75 | +285 | 0.548 | 0.00481 | 1.19 | 0.046 |
| 10²⁰ | 20.1 | +188 | 0.710 | 0.0147 | 1.22 | 0.058 |
| 3×10²⁰ | 46.8 | +107 | 0.538 | 0.0370 | 1.32 | 0.043 |
| 10²¹ | 82.5 | +38 | 0.117 | 0.0720 | 1.45 | 0.0089 |

The power factor peaks, between those rows, at 0.710 μW/(cm K²), with 1.1×10²⁰ holes per cm³ and S = +183 μV/K. The coarser mesh gives 0.705. The figure of merit peaks, between those rows, at 0.0582, with 1.0×10²⁰ holes per cm³ and S = +188 μV/K. The coarser mesh gives 0.0578. The best row has zT = 7.10×10⁻⁵ W/(m K²) × 600 K / (0.0147 + 0.717) W/(m K) = 0.058.

With holes at 900 K, the tensors that AMSET returned give:

| Holes per cm³ | σ (S/cm) | S (μV/K) | S²σ (μW/(cm K²)) | κₑ (W/(m K)) | L (10⁻⁸ V²/K²) | zT |
| --- | --- | --- | --- | --- | --- | --- |
| 3×10¹⁷ | 0.0312 | +730 | 0.0166 | 2.61×10⁻⁵ | 0.93 | 0.0022 |
| 10¹⁸ | 0.104 | +627 | 0.0407 | 8.50×10⁻⁵ | 0.91 | 0.0054 |
| 3×10¹⁸ | 0.308 | +533 | 0.0875 | 2.52×10⁻⁴ | 0.91 | 0.012 |
| 10¹⁹ | 1.01 | +430 | 0.187 | 8.26×10⁻⁴ | 0.91 | 0.025 |
| 3×10¹⁹ | 2.94 | +336 | 0.332 | 0.00241 | 0.91 | 0.044 |
| 10²⁰ | 8.97 | +236 | 0.498 | 0.00747 | 0.93 | 0.065 |
| 3×10²⁰ | 22.1 | +149 | 0.489 | 0.0193 | 0.97 | 0.063 |
| 10²¹ | 44.4 | +64 | 0.182 | 0.0431 | 1.08 | 0.023 |

The power factor peaks, between those rows, at 0.529 μW/(cm K²), with 1.7×10²⁰ holes per cm³ and S = +192 μV/K. The coarser mesh gives 0.532. The figure of merit peaks, between those rows, at 0.0687, with 1.7×10²⁰ holes per cm³ and S = +192 μV/K. The coarser mesh gives 0.0691. The best row has zT = 4.98×10⁻⁵ W/(m K²) × 900 K / (0.00747 + 0.680) W/(m K) = 0.065.

With electrons at 300 K, the tensors that AMSET returned give:

| Electrons per cm³ | σ (S/cm) | S (μV/K) | S²σ (μW/(cm K²)) | κₑ (W/(m K)) | L (10⁻⁸ V²/K²) | zT |
| --- | --- | --- | --- | --- | --- | --- |
| 3×10¹⁷ | 0.408 | −657 | 0.176 | 1.27×10⁻⁴ | 1.04 | 0.0063 |
| 10¹⁸ | 1.32 | −555 | 0.406 | 4.16×10⁻⁴ | 1.05 | 0.014 |
| 3×10¹⁸ | 3.80 | −462 | 0.810 | 0.00122 | 1.07 | 0.029 |
| 10¹⁹ | 11.8 | −361 | 1.54 | 0.00393 | 1.11 | 0.055 |
| 3×10¹⁹ | 32.2 | −271 | 2.37 | 0.0113 | 1.17 | 0.083 |
| 10²⁰ | 89.2 | −178 | 2.83 | 0.0351 | 1.31 | 0.097 |
| 3×10²⁰ | 202 | −105 | 2.21 | 0.0915 | 1.51 | 0.071 |
| 10²¹ | 431 | −40 | 0.692 | 0.250 | 1.93 | 0.019 |

The power factor peaks, between those rows, at 2.83 μW/(cm K²), with 9.4×10¹⁹ electrons per cm³ and S = −183 μV/K. The coarser mesh gives 3.09. The figure of merit peaks, between those rows, at 0.0970, with 8.8×10¹⁹ electrons per cm³ and S = −187 μV/K. The coarser mesh gives 0.106. The best row has zT = 2.83×10⁻⁴ W/(m K²) × 300 K / (0.0351 + 0.843) W/(m K) = 0.097.

With electrons at 600 K, the tensors that AMSET returned give:

| Electrons per cm³ | σ (S/cm) | S (μV/K) | S²σ (μW/(cm K²)) | κₑ (W/(m K)) | L (10⁻⁸ V²/K²) | zT |
| --- | --- | --- | --- | --- | --- | --- |
| 3×10¹⁷ | 0.117 | −742 | 0.0645 | 8.41×10⁻⁵ | 1.20 | 0.0054 |
| 10¹⁸ | 0.387 | −639 | 0.158 | 2.78×10⁻⁴ | 1.20 | 0.013 |
| 3×10¹⁸ | 1.14 | −545 | 0.339 | 8.26×10⁻⁴ | 1.21 | 0.028 |
| 10¹⁹ | 3.70 | −443 | 0.727 | 0.00271 | 1.22 | 0.061 |
| 3×10¹⁹ | 10.6 | −351 | 1.31 | 0.00796 | 1.25 | 0.11 |
| 10²⁰ | 32.8 | −251 | 2.07 | 0.0258 | 1.31 | 0.17 |
| 3×10²⁰ | 85.2 | −165 | 2.33 | 0.0751 | 1.47 | 0.18 |
| 10²¹ | 210 | −87 | 1.58 | 0.243 | 1.93 | 0.099 |

The power factor peaks, between those rows, at 2.34 μW/(cm K²), with 2.4×10²⁰ electrons per cm³ and S = −181 μV/K. The coarser mesh gives 2.41. The figure of merit peaks, between those rows, at 0.182, with 2.0×10²⁰ electrons per cm³ and S = −197 μV/K. The coarser mesh gives 0.187. The best row has zT = 2.33×10⁻⁴ W/(m K²) × 600 K / (0.0751 + 0.717) W/(m K) = 0.18.

With electrons at 900 K, the tensors that AMSET returned give:

| Electrons per cm³ | σ (S/cm) | S (μV/K) | S²σ (μW/(cm K²)) | κₑ (W/(m K)) | L (10⁻⁸ V²/K²) | zT |
| --- | --- | --- | --- | --- | --- | --- |
| 3×10¹⁷ | 0.0549 | −804 | 0.0355 | 6.90×10⁻⁵ | 1.40 | 0.0047 |
| 10¹⁸ | 0.182 | −701 | 0.0895 | 2.28×10⁻⁴ | 1.39 | 0.012 |
| 3×10¹⁸ | 0.543 | −606 | 0.200 | 6.81×10⁻⁴ | 1.39 | 0.026 |
| 10¹⁹ | 1.79 | −503 | 0.453 | 0.00225 | 1.40 | 0.060 |
| 3×10¹⁹ | 5.25 | −410 | 0.883 | 0.00669 | 1.42 | 0.12 |
| 10²⁰ | 16.9 | −309 | 1.60 | 0.0222 | 1.46 | 0.21 |
| 3×10²⁰ | 47.2 | −219 | 2.26 | 0.0666 | 1.57 | 0.27 |
| 10²¹ | 133 | −133 | 2.34 | 0.223 | 1.87 | 0.23 |

The power factor peaks, between those rows, at 2.43 μW/(cm K²), with 6.2×10²⁰ electrons per cm³ and S = −165 μV/K. The coarser mesh gives 2.45. The figure of merit peaks, between those rows, at 0.277, with 4.2×10²⁰ electrons per cm³ and S = −194 μV/K. The coarser mesh gives 0.279. The best row has zT = 2.26×10⁻⁴ W/(m K²) × 900 K / (0.0666 + 0.680) W/(m K) = 0.27.

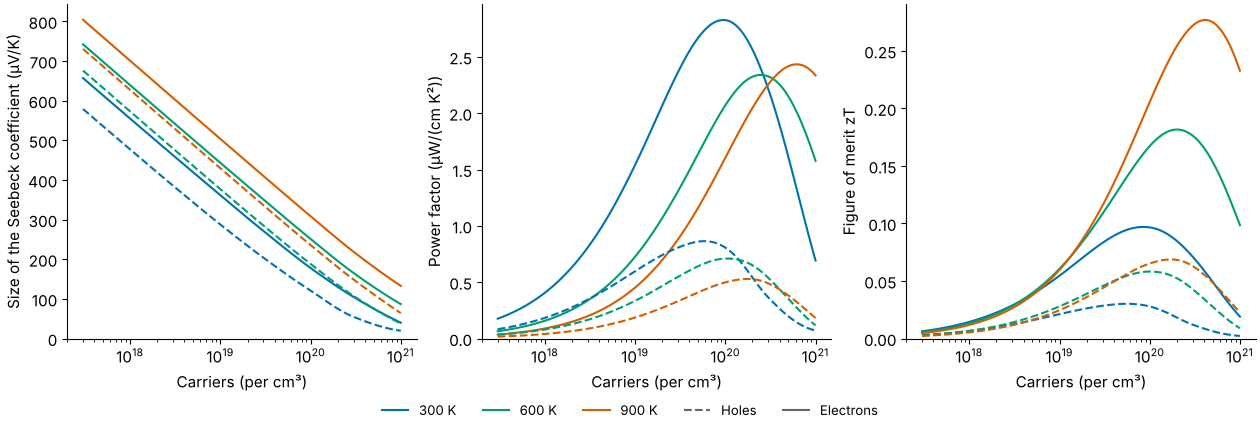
The Seebeck coefficient, power factor and figure of merit of KH2Pb2AuO4 (F3) against doping, for grains side by side, with calculated scattering rates. Each curve ends at 10²¹ per cm³, or sooner where the Fermi level lies too deep in the band for these sums. The free path is too short for the Boltzmann equation for holes at 600 and 900 K, and for electrons at 600 and 900 K.

### Limits

The error bar on a Seebeck coefficient from the bands alone is its largest change when a tenth of the k-points is left out of the fit. An error bar on a value with calculated scattering is its change on a coarser mesh. That covers the sampling alone, and not the functional or the model. The holes' coupling to polar phonons is α = 3.3, and AMSET's rates are only of the first order in it, so their mobility from the Boltzmann equation is rough. The electrons' coupling to polar phonons is α = 2.8, and AMSET's rates are only of the first order in it, so their mobility from the Boltzmann equation is rough. Along (0.87, 0.00, −0.50) the electrons' mass is over 3, so their motion that way would be by hopping, and band transport's values along it aren't to be believed. At 600 and 900 K the holes' free path is no more than an atomic spacing, so the Boltzmann equation fails there, with all that rests on it. At 600 and 900 K the electrons' free path is no more than an atomic spacing, so the Boltzmann equation fails there, with all that rests on it. Two of the electrons' bands meet within 0.1 eV of the edge. The series rounds such a crossing, which can move the mass by more than its error bar. Spin–orbit coupling is left out of F3-1, though heavy elements make up much of a band edge in the run that relaxed the cell, so that side's mass is uncertain. The error bar on zT also has that of the lattice's conductivity, 25% at 300 K and taken as the same share when hot, added in quadrature. A power factor is only as good as the mobility, whose limits it shares, and so is zT. The bands are taken as rigid, and as they are at 0 K. Whether the crystal can be doped so far, or survives these temperatures, isn't decided here.
